# Adsorption of small molecules: Mn2NiHgO6, polymorph S2

The nominal charges in Mn2NiHgO6 are Mn +4, Ni +2, Hg +2 and O -2.

## Set-up

The slabs are cut from polymorph S2, as DFT relaxed it. Its indices are those of the surface energies.

The adsorption energy is E = E_both − E_slab − E_molecule, which is negative where the molecule binds. It bears on how the crystal takes to air, and on its use as a sensor or a catalyst.

The face is (001), on its best cut. It is in a slab of 160 atoms whose surface cell is 10.00 by 10.00 Å at 120.0°, with one molecule in it. The sites are searched in PET-MAD, an open machine-learned potential trained on r²SCAN, with the D3 dispersion correction added. D3 alone treats Mn as Cu and Ni as Cu. In each try the molecule is turned at random, lowered at a random place until it touches, and relaxed together with 4 of the slab's atoms. Those over 4 Å under the top are held. So are the magnetic atoms and their nearest neighbours, out to 1.15 times each one's shortest distance, where PET-OMat had relaxed them, since PET-MAD has no spin. Any binding to them is therefore unsure, in either direction. Water is also started split, as OH and H. A molecule counts as split if its own bonds have changed. After each try the molecule is taken away and the face relaxed again. If that lies over 0.05 eV under the clean face, the molecule has also set off a change of the face, and E_slab is the changed face's energy. A try doesn't count if it gains over 6 eV, if it only swaps an H with the slab, or if the molecule or a piece of it ends over 4.5 Å from the slab.

## The search

PET-MAD returned −1151.4473 eV for the clean slab, and the following for the molecules alone.

| Molecule | Energy (eV) | Bonds (Å) |
| --- | --- | --- |
| H₂O | −15.3019 | O–H 0.96, O–H 0.96 |
| CO₂ | −24.7570 | C–O 1.16, C–O 1.16 |
| CO | −16.0395 | O–C 1.13 |
| NH₃ | −20.7768 | N–H 1.01, N–H 1.01, N–H 1.01 |

### H₂O

The contacts are the shortest distance from each of the molecule's elements to the slab, and name the molecule's atom first. The height is its mean above the face's outermost atom.

| Started | Ended | Energy (eV) | E_slab (eV) | Adsorption energy (eV) | Its bonds (Å) | Closest contacts (Å) | Height (Å) | Face's largest move (Å) | Counts |
| --- | --- | --- | --- | --- | --- | --- | --- | --- | --- |
| whole | whole | −1167.3950 | −1151.4473 | −0.646 | O–H 0.97, O–H 1.01 | H–O 1.58, O–Hg 2.39 | 1.24 | 0.18 | yes |
| whole | whole | −1167.3887 | −1151.4473 | −0.639 | O–H 0.96, O–H 1.01 | H–O 1.57, O–Hg 2.40 | 1.30 | 0.16 | yes |
| whole | whole | −1167.3882 | −1151.4473 | −0.639 | O–H 0.96, O–H 1.01 | H–O 1.58, O–Hg 2.41 | 1.29 | 0.16 | yes |
| whole | whole | −1167.3876 | −1151.4473 | −0.638 | O–H 0.97, O–H 1.01 | H–O 1.59, O–Hg 2.40 | 1.27 | 0.17 | yes |
| whole | whole | −1167.2007 | −1151.4473 | −0.451 | O–H 0.96, O–H 0.99 | H–O 1.73, O–Hg 2.55 | 1.69 | 0.11 | yes |
| whole | whole | −1167.0115 | −1151.4473 | −0.262 | O–H 0.96, O–H 0.96 | O–Hg 2.60, H–Hg 3.13 | 2.86 | 0.02 | yes |
| whole | whole | −1166.9924 | −1151.4473 | −0.243 | O–H 0.96, O–H 0.96 | O–Hg 2.60, H–Hg 3.16 | 2.86 | 0.02 | yes |
| split | split | −1166.9906 | −1151.4473 | −0.241 | O–H 0.96 | H–O 0.98, O–Hg 2.03 | 1.06 | 0.69 | yes |
| split | split | −1166.6678 | −1151.4473 | 0.081 | O–H 0.97 | H–O 0.98, O–Hg 2.00 | 0.57 | 0.67 | yes |
| split | split | −1165.8678 | −1151.4473 | 0.881 | O–H 0.97 | H–Hg 1.60, O–Hg 1.99 | 1.03 | 0.73 | yes |
| split | split | −1165.8347 | −1151.4473 | 0.915 | O–H 0.97 | H–Hg 1.60, O–Hg 1.99 | 1.11 | 0.79 | yes |
| split | split | −1165.8344 | −1151.4473 | 0.915 | O–H 0.97 | H–Hg 1.60, O–Hg 1.99 | 1.13 | 0.77 | yes |
| split | split | −1165.7173 | −1151.4473 | 1.032 | O–H 0.96 | H–Hg 1.60, O–Hg 2.00 | 1.58 | 0.73 | yes |
| split | split | −1164.9075 | −1151.4473 | 1.842 | O–H 0.99 | H–O 0.97, O–O 1.48 | −0.96 | 1.85 | yes |

### CO₂

| Started | Ended | Energy (eV) | E_slab (eV) | Adsorption energy (eV) | Its bonds (Å) | Closest contacts (Å) | Height (Å) | Face's largest move (Å) | Counts |
| --- | --- | --- | --- | --- | --- | --- | --- | --- | --- |
| whole | whole | −1176.5765 | −1151.4473 | −0.372 | C–O 1.16, C–O 1.16 | O–Hg 2.95, C–O 3.20 | 2.30 | 0.04 | yes |
| whole | whole | −1176.5758 | −1151.4473 | −0.371 | C–O 1.16, C–O 1.16 | O–Hg 2.94, C–O 3.25 | 2.56 | 0.05 | yes |
| whole | whole | −1176.5737 | −1151.4473 | −0.369 | C–O 1.16, C–O 1.16 | O–Hg 2.96, C–O 3.27 | 2.59 | 0.05 | yes |
| whole | whole | −1176.5715 | −1151.4473 | −0.367 | C–O 1.16, C–O 1.16 | O–Hg 2.94, C–O 3.25 | 2.56 | 0.05 | yes |
| whole | whole | −1176.5695 | −1151.4473 | −0.365 | C–O 1.16, C–O 1.16 | O–Hg 2.92, C–O 3.23 | 2.53 | 0.05 | yes |
| whole | whole | −1176.5694 | −1151.4473 | −0.365 | C–O 1.16, C–O 1.16 | O–Hg 2.93, C–O 3.24 | 2.29 | 0.04 | yes |
| whole | whole | −1176.4284 | −1151.4473 | −0.224 | C–O 1.16, C–O 1.16 | C–Hg 3.43, O–Hg 3.47 | 3.32 | 0.02 | yes |

### CO

| Started | Ended | Energy (eV) | E_slab (eV) | Adsorption energy (eV) | Its bonds (Å) | Closest contacts (Å) | Height (Å) | Face's largest move (Å) | Counts |
| --- | --- | --- | --- | --- | --- | --- | --- | --- | --- |
| whole | whole | −1167.7335 | −1151.4473 | −0.247 | O–C 1.13 | C–Hg 2.51, O–O 3.16 | 2.30 | 0.05 | yes |
| whole | whole | −1167.7226 | −1151.4473 | −0.236 | O–C 1.12 | C–Hg 2.60, O–O 3.30 | 2.24 | 0.03 | yes |
| whole | whole | −1167.7211 | −1151.4473 | −0.234 | O–C 1.13 | C–Hg 2.69, O–O 3.17 | 2.24 | 0.03 | yes |
| whole | whole | −1167.7088 | −1151.4473 | −0.222 | O–C 1.13 | C–Hg 2.55, O–Hg 3.40 | 2.78 | 0.02 | yes |
| whole | whole | −1167.7082 | −1151.4473 | −0.221 | O–C 1.13 | C–Hg 2.76, O–O 3.17 | 2.32 | 0.02 | yes |
| whole | whole | −1167.7079 | −1151.4473 | −0.221 | O–C 1.13 | C–Hg 2.55, O–Hg 3.42 | 2.69 | 0.03 | yes |
| whole | whole | −1167.7038 | −1151.4473 | −0.217 | O–C 1.13 | C–Hg 2.55, O–Hg 3.39 | 2.77 | 0.02 | yes |

### NH₃

| Started | Ended | Energy (eV) | E_slab (eV) | Adsorption energy (eV) | Its bonds (Å) | Closest contacts (Å) | Height (Å) | Face's largest move (Å) | Counts |
| --- | --- | --- | --- | --- | --- | --- | --- | --- | --- |
| whole | whole | −1173.0927 | −1151.4473 | −0.869 | N–H 1.01, N–H 1.01, N–H 1.05 | H–O 1.69, N–Hg 2.19 | 1.44 | 0.38 | yes |
| whole | whole | −1173.0900 | −1151.4473 | −0.866 | N–H 1.01, N–H 1.01, N–H 1.05 | H–O 1.68, N–Hg 2.18 | 1.41 | 0.39 | yes |
| whole | whole | −1173.0895 | −1151.4473 | −0.865 | N–H 1.01, N–H 1.01, N–H 1.05 | H–O 1.68, N–Hg 2.18 | 1.42 | 0.39 | yes |
| whole | whole | −1173.0694 | −1151.4473 | −0.845 | N–H 1.01, N–H 1.01, N–H 1.05 | H–O 1.67, N–Hg 2.19 | 1.42 | 0.39 | yes |
| whole | whole | −1173.0182 | −1151.4473 | −0.794 | N–H 1.01, N–H 1.01, N–H 1.02 | H–O 2.22, N–Hg 2.26 | 1.61 | 0.28 | yes |
| whole | whole | −1172.8955 | −1151.4473 | −0.671 | N–H 1.01, N–H 1.01, N–H 1.01 | N–Hg 2.37, H–O 2.43 | 2.06 | 0.14 | yes |
| whole | whole | −1172.8311 | −1151.4473 | −0.607 | N–H 1.01, N–H 1.01, N–H 1.01 | N–Hg 2.42, H–Hg 2.87 | 2.63 | 0.06 | yes |

For the most strongly bound try, NH₃, E = −1173.0927 − (−1151.4473) − (−20.7768) = −0.869 eV. The whole search took 7 minutes on a machine with 60 CPU cores.

## Result

| Molecule | PET-MAD (eV) | Closest contacts (Å) |
| --- | --- | --- |
| NH₃ | −0.87 | H–O 1.69, N–Hg 2.19 |
| H₂O | −0.65 | H–O 1.58, O–Hg 2.39 |
| CO₂ | −0.37 | O–Hg 2.95, C–O 3.20 |
| CO | −0.25 | C–Hg 2.51, O–O 3.16 |
| H₂O, split | −0.24 | H–O 0.98, O–Hg 2.03 |

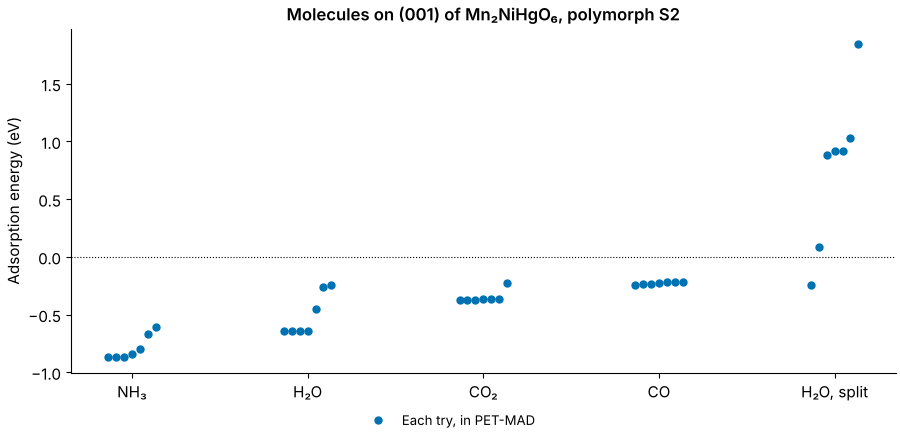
The adsorption energy at the end of each try that counts. Below zero the molecule is bound.

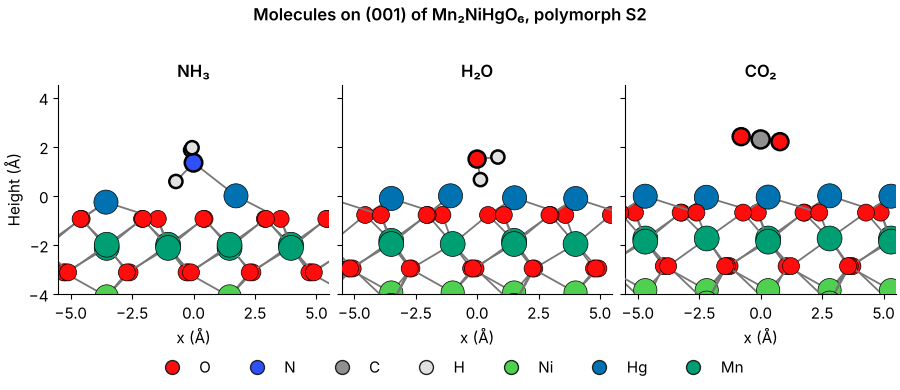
The geometries of the most strongly bound molecules in PET-MAD, seen along y, with a slice of the slab 7.2 Å deep. The molecule's atoms have heavy outlines and are drawn in front, and heights are from the face's outermost atom, which can lie outside the slice.

## Limits

These are static energies at 0 K for one molecule in each cell, with no zero-point energy or entropy. No barrier to splitting was calculated, and a search from random starts can miss the lowest site. Molecules with a spin, such as O₂, were left out, as PET-MAD has none. CO₂ was only started straight, and its lowest try stayed nearly so. Bent and bonded to the face, it might bind far more strongly. Spin–orbit coupling is left out, though it is strong in Hg. No try has a value in DFT, so these have no error bar.

## Warnings and later runs

These are from the report's output for this calculation, and apply here too.

PET-MAD usually overbinds CO₂. On other faces, DFT bound it more weakly in 95% of 257 checks, by a median of 0.15 eV, or 28%.
